# Adsorption of small molecules: MnSnN6O18, polymorph S1

The nominal charges in MnSnN6O18 are Mn +4, Sn +2, N +5 and O -2.

## Set-up

The slabs are cut from polymorph S1, as DFT relaxed it. Its indices are those of the surface energies.

The adsorption energy is E = E_both − E_slab − E_molecule, which is negative where the molecule binds. It bears on how the crystal takes to air, and on its use as a sensor or a catalyst.

The face is (001), on its best cut. It is the upper side of the (001) slab, whose other side differs and isn't searched. It is in a slab of 78 atoms whose surface cell is 8.19 by 8.19 Å at 120.0°, with one molecule in it. The sites are searched in PET-MAD, an open machine-learned potential trained on r²SCAN, with the D3 dispersion correction added. D3 alone treats Mn as Cu. In each try the molecule is turned at random, lowered at a random place until it touches, and relaxed together with 19 of the slab's atoms. Those over 4 Å under the top are held. So are the magnetic atoms and their nearest neighbours, out to 1.15 times each one's shortest distance, where PET-OMat had relaxed them, since PET-MAD has no spin. Any binding to them is therefore unsure, in either direction. Water is also started split, as OH and H. A molecule counts as split if its own bonds have changed. After each try the molecule is taken away and the face relaxed again. If that lies over 0.05 eV under the clean face, the molecule has also set off a change of the face, and E_slab is the changed face's energy. A try doesn't count if it gains over 6 eV, if it only swaps an H with the slab, or if the molecule or a piece of it ends over 4.5 Å from the slab.

## The search

PET-MAD returned −535.7840 eV for the clean slab, and the following for the molecules alone.

| Molecule | Energy (eV) | Bonds (Å) |
| --- | --- | --- |
| H₂O | −15.3019 | O–H 0.96, O–H 0.96 |
| CO₂ | −24.7570 | C–O 1.16, C–O 1.16 |
| CO | −16.0395 | O–C 1.13 |
| NH₃ | −20.7768 | N–H 1.01, N–H 1.01, N–H 1.01 |

### H₂O

The contacts are the shortest distance from each of the molecule's elements to the slab, and name the molecule's atom first. The height is its mean above the face's outermost atom.

| Started | Ended | Energy (eV) | E_slab (eV) | Adsorption energy (eV) | Its bonds (Å) | Closest contacts (Å) | Height (Å) | Face's largest move (Å) | Counts |
| --- | --- | --- | --- | --- | --- | --- | --- | --- | --- |
| split | whole | −551.3256 | −535.7840 | −0.240 | O–H 0.96, O–H 0.96 | H–O 2.09, O–O 2.66 | −2.85 | 0.67 | yes |
| whole | whole | −551.3238 | −535.7840 | −0.238 | O–H 0.96, O–H 0.96 | H–O 2.29, O–O 2.89 | 1.85 | 0.07 | yes |
| whole | whole | −551.3238 | −535.7840 | −0.238 | O–H 0.96, O–H 0.96 | H–O 2.31, O–O 2.87 | 1.94 | 0.06 | yes |
| whole | whole | −551.3228 | −535.7840 | −0.237 | O–H 0.96, O–H 0.96 | H–O 2.19, O–O 2.93 | 1.91 | 0.08 | yes |
| whole | whole | −551.3224 | −535.7840 | −0.237 | O–H 0.96, O–H 0.96 | H–O 2.26, O–O 2.94 | 1.86 | 0.11 | yes |
| whole | whole | −551.3222 | −535.7840 | −0.236 | O–H 0.96, O–H 0.96 | H–O 2.22, O–O 2.91 | 1.95 | 0.07 | yes |
| split | whole | −551.3190 | −535.7840 | −0.233 | O–H 0.96, O–H 0.96 | H–O 2.29, O–O 2.86 | 1.85 | 0.10 | yes |
| whole | whole | −551.3190 | −535.7840 | −0.233 | O–H 0.96, O–H 0.96 | H–O 2.24, O–N 2.94 | 1.90 | 0.07 | yes |
| whole | whole | −551.3175 | −535.7840 | −0.232 | O–H 0.96, O–H 0.96 | H–O 2.30, O–O 2.93 | 1.86 | 0.07 | yes |
| split | whole | −551.3133 | −535.7840 | −0.227 | O–H 0.96, O–H 0.96 | H–O 2.30, O–O 2.87 | 1.93 | 0.05 | yes |
| whole | whole | −551.2539 | −535.7840 | −0.168 | O–H 0.96, O–H 0.96 | H–O 2.27, O–O 2.95 | 1.15 | 0.11 | yes |
| whole | whole | −551.2425 | −535.7840 | −0.157 | O–H 0.96, O–H 0.96 | H–O 2.08, O–O 3.02 | 2.23 | 0.05 | yes |
| whole | whole | −551.2282 | −535.7840 | −0.142 | O–H 0.96, O–H 0.96 | H–O 2.26, O–O 2.89 | 1.54 | 0.18 | yes |
| split | split | −551.2208 | −535.7840 | −0.135 | O–H 0.97 | H–O 0.97, O–N 1.37 | 0.72 | 0.83 | yes |
| whole | whole | −551.2009 | −535.7840 | −0.115 | O–H 0.96, O–H 0.96 | H–O 2.71, O–N 2.89 | 2.31 | 0.06 | yes |
| whole | whole | −551.2002 | −535.7840 | −0.114 | O–H 0.96, O–H 0.96 | H–O 2.43, O–O 3.14 | 2.56 | 0.05 | yes |
| whole | whole | −551.1938 | −535.7840 | −0.108 | O–H 0.96, O–H 0.96 | H–O 2.76, O–N 2.84 | 2.61 | 0.12 | yes |
| whole | whole | −551.1838 | −535.7840 | −0.098 | O–H 0.96, O–H 0.96 | H–O 2.40, O–O 3.09 | 2.55 | 0.09 | yes |
| split | whole | −551.1759 | −535.7840 | −0.090 | O–H 0.96, O–H 0.96 | H–O 2.24, O–O 3.09 | 2.60 | 0.06 | yes |
| split | split | −551.1092 | −535.7840 | −0.023 | O–H 0.98 | H–O 0.97, O–N 1.36 | −0.38 | 1.92 | yes |
| split | whole | −549.7144 | −535.7840 | 1.372 | O–H 0.96, O–H 0.97 | H–O 1.85, O–O 2.81 | 0.91 | 1.78 | yes, though still falling |
| split | split | −549.6072 | −535.7840 | 1.479 | O–H 0.97 | H–O 0.98, O–N 1.44 | 0.84 | 0.44 | yes |
| split | split | −549.2278 | −535.7840 | 1.858 | O–H 1.00 | H–O 0.99, O–N 1.36 | −0.76 | 1.62 | yes, though still falling |
| split | split | −548.6332 | −535.7840 | 2.453 | O–H 0.97 | H–O 0.97, O–O 1.62 | 0.71 | 0.97 | yes |
| split | split | −547.2629 | −535.7840 | 3.823 | O–H 0.97 | H–O 0.99, O–O 2.24 | 0.06 | 0.28 | yes |
| split | split | −547.2426 | −535.7840 | 3.843 | O–H 0.97 | H–O 0.99, O–O 2.25 | 0.03 | 0.23 | yes |
| split | split | −547.2351 | −535.7840 | 3.851 | O–H 0.97 | H–O 0.98, O–O 2.71 | 0.07 | 0.66 | yes |
| split | split | −547.2332 | −535.7840 | 3.853 | O–H 0.97 | H–O 0.98, O–O 2.24 | 0.72 | 1.07 | yes |

### CO₂

| Started | Ended | Energy (eV) | E_slab (eV) | Adsorption energy (eV) | Its bonds (Å) | Closest contacts (Å) | Height (Å) | Face's largest move (Å) | Counts |
| --- | --- | --- | --- | --- | --- | --- | --- | --- | --- |
| whole | whole | −560.8936 | −535.7840 | −0.353 | C–O 1.16, C–O 1.16 | C–O 2.91, O–N 2.96 | 2.31 | 0.07 | yes |
| whole | whole | −560.8912 | −535.7840 | −0.350 | C–O 1.16, C–O 1.16 | C–O 2.89, O–O 3.00 | 2.33 | 0.10 | yes |
| whole | whole | −560.8899 | −535.7840 | −0.349 | C–O 1.16, C–O 1.16 | C–O 2.92, O–N 3.00 | 2.32 | 0.09 | yes |
| whole | whole | −560.8476 | −535.7840 | −0.307 | C–O 1.16, C–O 1.16 | O–N 2.86, C–O 3.25 | 2.02 | 0.06 | yes |
| whole | whole | −560.8420 | −535.7840 | −0.301 | C–O 1.16, C–O 1.16 | O–N 2.88, C–O 3.24 | 2.25 | 0.12 | yes |
| whole | whole | −560.8237 | −535.7840 | −0.283 | C–O 1.16, C–O 1.16 | C–O 2.91, O–O 2.93 | 2.80 | 0.06 | yes |
| whole | whole | −560.8222 | −535.7840 | −0.281 | C–O 1.16, C–O 1.16 | C–O 2.82, O–O 2.91 | 2.73 | 0.08 | yes |
| whole | whole | −560.8207 | −535.7840 | −0.280 | C–O 1.16, C–O 1.16 | C–O 2.78, O–O 2.88 | 2.70 | 0.08 | yes |
| whole | whole | −560.8195 | −535.7840 | −0.279 | C–O 1.16, C–O 1.16 | C–O 2.93, O–N 2.94 | 2.77 | 0.09 | yes |
| whole | whole | −560.8189 | −535.7840 | −0.278 | C–O 1.16, C–O 1.16 | C–O 2.85, O–O 3.00 | 2.71 | 0.07 | yes |
| whole | whole | −560.7820 | −535.7840 | −0.241 | C–O 1.16, C–O 1.16 | O–O 2.97, C–O 3.04 | 2.67 | 0.08 | yes |
| whole | whole | −560.7744 | −535.7840 | −0.233 | C–O 1.16, C–O 1.16 | O–O 2.97, C–O 3.11 | 2.77 | 0.09 | yes |
| whole | whole | −560.7574 | −535.7840 | −0.216 | C–O 1.16, C–O 1.16 | O–O 3.06, C–N 3.15 | 2.43 | 0.13 | yes |
| whole | whole | −560.7227 | −535.7840 | −0.182 | C–O 1.16, C–O 1.16 | O–O 3.12, C–O 3.32 | 3.04 | 0.03 | yes |

### CO

| Started | Ended | Energy (eV) | E_slab (eV) | Adsorption energy (eV) | Its bonds (Å) | Closest contacts (Å) | Height (Å) | Face's largest move (Å) | Counts |
| --- | --- | --- | --- | --- | --- | --- | --- | --- | --- |
| whole | whole | −551.9347 | −535.7840 | −0.111 | O–C 1.13 | C–O 2.97, O–O 3.07 | 2.53 | 0.08 | yes |
| whole | whole | −551.9291 | −535.7840 | −0.106 | O–C 1.12 | O–O 3.18, C–N 3.19 | 2.50 | 0.08 | yes |
| whole | whole | −551.9270 | −535.7840 | −0.104 | O–C 1.13 | O–O 3.08, C–O 3.09 | 2.72 | 0.09 | yes |
| whole | whole | −551.9267 | −535.7840 | −0.103 | O–C 1.13 | O–O 3.01, C–O 3.28 | 1.98 | 0.08 | yes |
| whole | whole | −551.9221 | −535.7840 | −0.099 | O–C 1.13 | C–O 3.16, O–O 3.22 | 2.64 | 0.07 | yes |
| whole | whole | −551.9218 | −535.7840 | −0.098 | O–C 1.13 | C–O 3.05, O–O 3.24 | 2.84 | 0.05 | yes |
| whole | whole | −551.9146 | −535.7840 | −0.091 | O–C 1.13 | O–O 3.04, C–O 3.06 | 2.81 | 0.08 | yes |
| whole | whole | −551.9094 | −535.7840 | −0.086 | O–C 1.13 | O–O 3.11, C–O 3.33 | 2.00 | 0.10 | yes |
| whole | whole | −551.9055 | −535.7840 | −0.082 | O–C 1.13 | C–O 2.98, O–O 3.07 | 2.35 | 0.06 | yes |
| whole | whole | −551.9049 | −535.7840 | −0.081 | O–C 1.13 | C–O 2.95, O–O 3.29 | 2.97 | 0.05 | yes |
| whole | whole | −551.8876 | −535.7840 | −0.064 | O–C 1.13 | C–O 3.08, O–O 3.13 | 2.86 | 0.04 | yes |
| whole | whole | −551.8851 | −535.7840 | −0.062 | O–C 1.13 | O–O 2.95, C–O 3.12 | 2.86 | 0.04 | yes |
| whole | whole | −551.8812 | −535.7840 | −0.058 | O–C 1.13 | O–O 2.97, C–O 3.02 | 2.93 | 0.05 | yes |
| whole | whole | −551.8460 | −535.7840 | −0.023 | O–C 1.13 | O–N 3.09, C–N 3.23 | 2.43 | 0.07 | yes |

### NH₃

| Started | Ended | Energy (eV) | E_slab (eV) | Adsorption energy (eV) | Its bonds (Å) | Closest contacts (Å) | Height (Å) | Face's largest move (Å) | Counts |
| --- | --- | --- | --- | --- | --- | --- | --- | --- | --- |
| whole | whole | −556.7239 | −535.7840 | −0.163 | N–H 1.01, N–H 1.01, N–H 1.01 | H–O 2.45, N–O 3.10 | 2.20 | 0.06 | yes |
| whole | whole | −556.7106 | −535.7840 | −0.150 | N–H 1.01, N–H 1.01, N–H 1.01 | H–O 2.60, N–O 3.23 | 2.11 | 0.06 | yes |
| whole | whole | −556.7077 | −535.7840 | −0.147 | N–H 1.01, N–H 1.01, N–H 1.01 | H–O 2.78, N–O 3.14 | 2.91 | 0.07 | yes |
| whole | whole | −556.7021 | −535.7840 | −0.141 | N–H 1.01, N–H 1.01, N–H 1.01 | H–O 2.75, N–O 3.17 | 3.00 | 0.07 | yes |
| whole | whole | −556.6902 | −535.7840 | −0.129 | N–H 1.01, N–H 1.01, N–H 1.01 | H–O 2.39, N–O 3.21 | 2.60 | 0.12 | yes |
| whole | whole | −556.6875 | −535.7840 | −0.127 | N–H 1.01, N–H 1.01, N–H 1.01 | H–O 2.42, N–O 3.06 | 1.70 | 0.07 | yes |
| whole | whole | −556.6761 | −535.7840 | −0.115 | N–H 1.01, N–H 1.01, N–H 1.01 | H–O 2.59, N–O 3.40 | 3.08 | 0.05 | yes |
| whole | whole | −556.6667 | −535.7840 | −0.106 | N–H 1.01, N–H 1.01, N–H 1.01 | H–O 2.96, N–N 3.25 | 2.72 | 0.06 | yes |
| whole | whole | −556.6496 | −535.7840 | −0.089 | N–H 1.01, N–H 1.01, N–H 1.01 | H–O 2.84, N–O 3.05 | 2.89 | 0.15 | yes |
| whole | whole | −556.6418 | −535.7840 | −0.081 | N–H 1.01, N–H 1.01, N–H 1.01 | H–O 2.75, N–O 3.04 | 2.93 | 0.14 | yes |
| whole | whole | −556.6323 | −535.7840 | −0.072 | N–H 1.01, N–H 1.01, N–H 1.01 | H–O 2.48, N–O 3.39 | 3.15 | 0.10 | yes |
| whole | whole | −556.6166 | −535.7840 | −0.056 | N–H 1.01, N–H 1.01, N–H 1.01 | H–O 2.74, N–O 3.27 | 3.41 | 0.14 | yes |
| whole | whole | −556.5995 | −535.7840 | −0.039 | N–H 1.01, N–H 1.01, N–H 1.01 | H–O 2.78, N–O 3.78 | 3.63 | 0.06 | yes |
| whole | whole | −556.5748 | −535.7840 | −0.014 | N–H 1.01, N–H 1.01, N–H 1.01 | H–O 3.44, N–O 4.34 | 4.11 | 0.07 | yes |

For the most strongly bound try, CO₂, E = −560.8936 − (−535.7840) − (−24.7570) = −0.353 eV. The whole search took 8 minutes on a machine with 60 CPU cores.

## Result

| Molecule | PET-MAD (eV) | Closest contacts (Å) |
| --- | --- | --- |
| CO₂ | −0.35 | C–O 2.91, O–N 2.96 |
| H₂O | −0.24 | H–O 2.09, O–O 2.66 |
| NH₃ | −0.16 | H–O 2.45, N–O 3.10 |
| H₂O, split | −0.13 | H–O 0.97, O–N 1.37 |
| CO | −0.11 | C–O 2.97, O–O 3.07 |

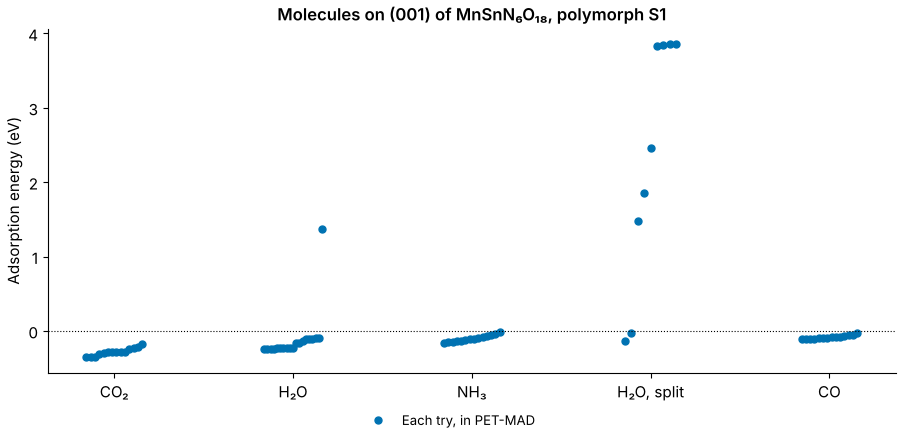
The adsorption energy at the end of each try that counts. Below zero the molecule is bound.

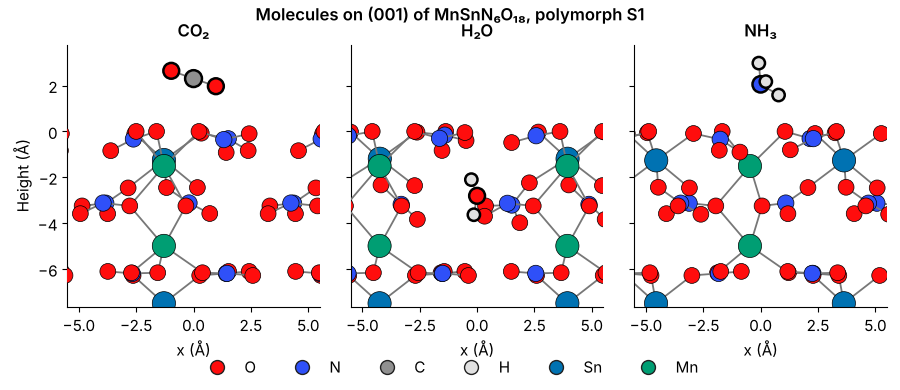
The geometries of the most strongly bound molecules in PET-MAD, seen along y, with a slice of the slab 7.2 Å deep. The molecule's atoms have heavy outlines and are drawn in front, and heights are from the face's outermost atom, which can lie outside the slice.

## Limits

These are static energies at 0 K for one molecule in each cell, with no zero-point energy or entropy. No barrier to splitting was calculated, and a search from random starts can miss the lowest site. Molecules with a spin, such as O₂, were left out, as PET-MAD has none. CO₂ was only started straight, and its lowest try stayed nearly so. Bent and bonded to the face, it might bind far more strongly. No try has a value in DFT, so these have no error bar.

## Warnings and later runs

These are from the report's output for this calculation, and apply here too.

PET-MAD usually overbinds CO₂. On other faces, DFT bound it more weakly in 95% of 257 checks, by a median of 0.15 eV, or 28%.
